# Inelastic neutron scattering: La2CeZn3Pb3Br21, polymorph S556

The nominal charges in La2CeZn3Pb3Br21 are La +3, Ce +3, Zn +2, Pb +2 and Br -1.

The phonons here are calculated in the learned interatomic potential that was used for the structure search.

A neutron that creates a phonon loses that phonon's energy, so the scattering at each momentum transfer Q maps the spectrum. For one mode of angular frequency ω and eigenvector e, the strength is |Σ b·exp(−Q·U·Q/2)·(Q·e)/√m|²·(n + 1)·ħ/(2ω). Σ runs over the primitive cell's N atoms, b is the natural element's coherent scattering length in pymatgen's table, U the atom's mean square displacement, m its mass and n the mode's occupation. The dynamical matrix is taken at Q with the atoms' positions in its phases, so e already holds the phase factor through which the atoms interfere. S(Q, E) is the sum of the strengths in an energy bin, averaged over the directions of Q, and divided by N and by the bin's width. Modes under 0.1 THz are left out.

## Polymorph S556

The phonons are the learned potential's, from a supercell of 300 atoms. In each of 40 shells of Q, 0.25 1/Å thick, 100 vectors were drawn at random. The table gives S(Q, E) in thousandths of fm² per meV and atom, averaged over ranges of Q in 1/Å. Empty rows are skipped. Below the optical modes the scattering comes from few of the vectors, and is the least sure. Warming fills the low modes, but its thermal factor also weakens every one-phonon line, so the warm spectrum can lie under the cold one at high energies.

| Energy (meV) | 20 K, Q 0 to 2 | 20 K, Q 2 to 4 | 20 K, Q 4 to 6 | 20 K, Q 6 to 8 | 20 K, Q 8 to 10 | 300 K, Q 2 to 10 |
| --- | --- | --- | --- | --- | --- | --- |
| 0.0 to 0.8 | 2.5 | 21.1 | 41.9 | 147.9 | 224.7 | 450.0 |
| 0.8 to 1.7 | 2.5 | 55.1 | 96.0 | 264.3 | 357.9 | 736.8 |
| 1.7 to 2.5 | 4.5 | 77.3 | 162.3 | 281.8 | 489.3 | 771.1 |
| 2.5 to 3.3 | 8.9 | 121.9 | 304.8 | 508.2 | 811.8 | 1109.6 |
| 3.3 to 4.1 | 11.0 | 123.6 | 329.0 | 543.8 | 860.4 | 990.2 |
| 4.1 to 5.0 | 13.7 | 137.2 | 352.9 | 611.5 | 927.1 | 938.5 |
| 5.0 to 5.8 | 11.7 | 118.3 | 298.6 | 516.4 | 804.6 | 715.7 |
| 5.8 to 6.6 | 11.1 | 104.1 | 254.0 | 456.9 | 677.8 | 552.1 |
| 6.6 to 7.4 | 11.2 | 95.2 | 233.2 | 416.1 | 642.9 | 465.0 |
| 7.4 to 8.3 | 10.0 | 88.0 | 217.1 | 388.1 | 597.4 | 402.7 |
| 8.3 to 9.1 | 8.2 | 71.5 | 177.4 | 313.9 | 477.2 | 303.8 |
| 9.1 to 9.9 | 7.6 | 63.1 | 153.4 | 277.8 | 412.4 | 250.9 |
| 9.9 to 10.7 | 7.4 | 55.2 | 138.3 | 254.1 | 366.5 | 214.5 |
| 10.7 to 11.6 | 5.9 | 47.4 | 124.3 | 214.8 | 323.8 | 184.0 |
| 11.6 to 12.4 | 6.1 | 44.5 | 115.5 | 211.1 | 311.8 | 165.8 |
| 12.4 to 13.2 | 5.3 | 38.1 | 97.3 | 174.4 | 266.2 | 136.4 |
| 13.2 to 14.0 | 5.1 | 35.0 | 89.6 | 166.4 | 249.6 | 123.6 |
| 14.0 to 14.9 | 3.7 | 25.1 | 65.0 | 117.7 | 180.7 | 87.2 |
| 14.9 to 15.7 | 4.2 | 26.5 | 68.1 | 126.0 | 187.6 | 90.5 |
| 15.7 to 16.5 | 3.8 | 22.0 | 55.7 | 104.6 | 152.8 | 70.8 |
| 16.5 to 17.3 | 3.7 | 20.2 | 54.1 | 94.4 | 144.6 | 63.4 |
| 17.3 to 18.2 | 3.7 | 19.9 | 53.8 | 97.0 | 140.5 | 61.4 |
| 18.2 to 19.0 | 3.1 | 16.3 | 43.1 | 79.9 | 113.1 | 47.8 |
| 19.0 to 19.8 | 3.7 | 17.8 | 47.6 | 89.0 | 129.1 | 51.4 |
| 19.8 to 20.6 | 3.2 | 16.3 | 41.9 | 78.4 | 119.1 | 45.7 |
| 20.6 to 21.5 | 2.4 | 12.3 | 31.5 | 59.8 | 86.0 | 33.2 |
| 21.5 to 22.3 | 2.5 | 12.3 | 32.8 | 60.0 | 89.6 | 32.8 |
| 22.3 to 23.1 | 1.3 | 6.3 | 17.9 | 31.7 | 44.8 | 16.6 |
| 23.1 to 23.9 | 1.0 | 4.3 | 11.7 | 22.1 | 33.6 | 10.9 |
| 23.9 to 24.8 | 1.5 | 6.0 | 17.5 | 33.0 | 46.6 | 15.4 |
| 24.8 to 25.6 | 1.3 | 5.3 | 15.1 | 29.4 | 45.2 | 13.4 |
| 25.6 to 26.4 | 1.3 | 5.1 | 14.8 | 27.8 | 37.8 | 11.8 |
| 26.4 to 27.2 | 0.9 | 3.7 | 10.8 | 22.4 | 29.3 | 9.0 |
| 28.1 to 28.9 | 0.8 | 2.9 | 8.9 | 15.9 | 23.9 | 7.1 |
| 28.9 to 29.7 | 0.9 | 3.1 | 9.7 | 18.3 | 24.7 | 7.4 |
| 29.7 to 30.5 | 1.0 | 3.4 | 11.5 | 23.3 | 31.1 | 8.5 |
| 30.5 to 31.4 | 0.2 | 0.6 | 1.8 | 4.0 | 5.6 | 1.5 |
| 31.4 to 32.2 | 0.8 | 2.7 | 9.5 | 18.3 | 23.2 | 7.0 |

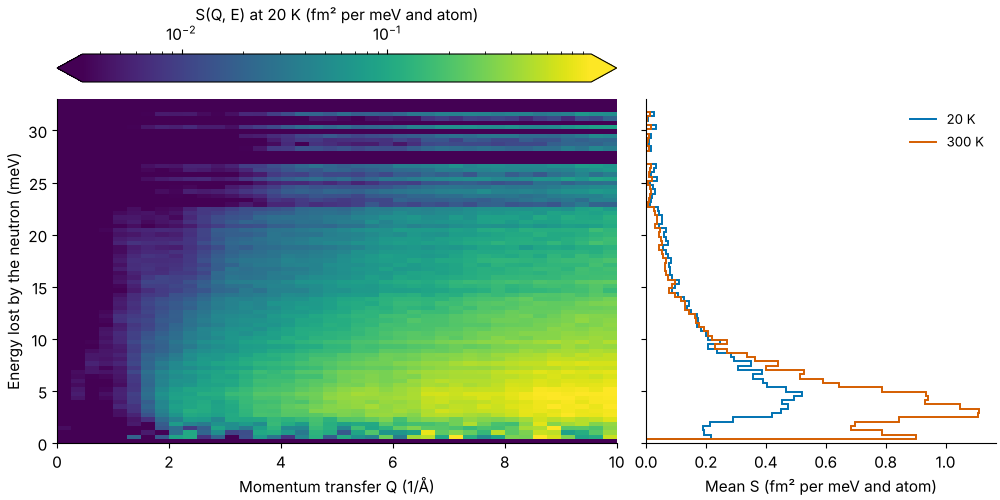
The coherent one-phonon scattering by a powder of S556 at 20 K (left, on a logarithmic scale), and its mean over Q from 2 to 10 1/Å at two temperatures (right). The speckle comes from sampling 100 vectors in each shell of Q.

These are the peaks of the mean spectrum at 20 K. A peak is a bin, 0.41 meV wide, that stands over three combined standard errors above the dip between it and any higher one. The search starts after the first bin that lies wholly above 0.1 THz, and at most the ten highest are listed.

| Energy (meV) | THz | S (fm² per meV and atom) | Standard error of S over ten batches of directions |
| --- | --- | --- | --- |
| 4.7 | 1.15 | 0.5201 | ±0.0053 |
| 6.8 | 1.65 | 0.3883 | ±0.0042 |
| 7.6 | 1.85 | 0.3507 | ±0.0036 |
| 9.7 | 2.34 | 0.2470 | ±0.0022 |
| 15.5 | 3.74 | 0.1089 | ±0.0018 |
| 17.5 | 4.24 | 0.0833 | ±0.0016 |
| 19.2 | 4.64 | 0.0744 | ±0.0016 |
| 20.4 | 4.94 | 0.0672 | ±0.0012 |
| 21.7 | 5.24 | 0.0533 | ±0.0011 |
| 25.4 | 6.13 | 0.0358 | ±0.0008 |

## Limits

As a test, six supercells were drawn from the harmonic phonons' own distribution of displacements, with zero-point motion. This is the rms force that the harmonic constants miss in them, as a share of the whole, at the first of 100, 300 and 600 K where it passes 40%. A large share need not shift an element's mean frequency much.

| T (K) | All atoms of S556 | Zn | Br | La | Ce | Pb |
| --- | --- | --- | --- | --- | --- | --- |
| 300 | 39% | 43% | 36% | 36% | 59% | 41% |
| 600 | 44% | 45% | 44% | 43% | 46% | 50% |

The bars cover the sampling alone. Incoherent scattering, absorption, scattering by several phonons and the modes' widths are left out, as is which Q and E an instrument can reach. With the force constants interpolated between the supercell's own wave vectors, S556 has imaginary modes down to 0.14i THz, which are left out of any sum that meets them. At q = (0, 0, 1/4) in the conventional cell's reciprocal axes, interpolation gives 0.14i THz, and a supercell that holds that wave vector gives 0.21 THz. So that mode is an artefact of the interpolation. In S556 44% of the rms force at 600 K isn't harmonic, so its values at that temperature and above are rough. For Ce in S556 59% of the rms force isn't harmonic at 300 K, so that element's motion is rough from there. No separate long-range electric term is added to the phonons, so the splitting of longitudinal from transverse optical modes is missing at Γ and rough near it. The potential has no spins, and magnetic scattering is left out.
